# The search for the structures of K6CaPbSe4O12F2

The nominal charges in K6CaPbSe4O12F2 are K +1, Ca +2, Pb +2, Se +4, O -2 and F -1. A search relaxed 35839 starts, in cells of up to 52 atoms, and found 4426 distinct states, numbered from the lowest. These energies come from a learned interatomic potential, not from DFT, and are for static structures at zero pressure. They are in meV per atom above the lowest state. A structure is given by its space group, its conventional cell in Å and degrees, and one atom of each site, with its Wyckoff position and fractional coordinates. Wave vectors and meshes refer to the primitive cell that was calculated, which isn't always the one printed. An atom's neighbours are those within 1.2 times the distance of its nearest, with each distance scaled by the two atoms' covalent radii, and any within the sum of those radii.

## The course of the search

Of the states, 32 lie within 5 meV/atom of the lowest, 208 within 10, 1196 within 25, 2527 within 50 and 3240 within 100. After the first search, 3 more lineages each began from starts of their own, and then all were merged. Before the merger the first search ended at 0.0 meV/atom, and the others at +1.4, +3.0 and +1.3. No start reached the lowest state directly: it came from changing or reordering another, so a lower state may well exist. Within 50 meV/atom of it, starts reached 2505 states, 1787 of them only once and 220 twice. By the Chao1 estimate about 7221 more in that range were missed.

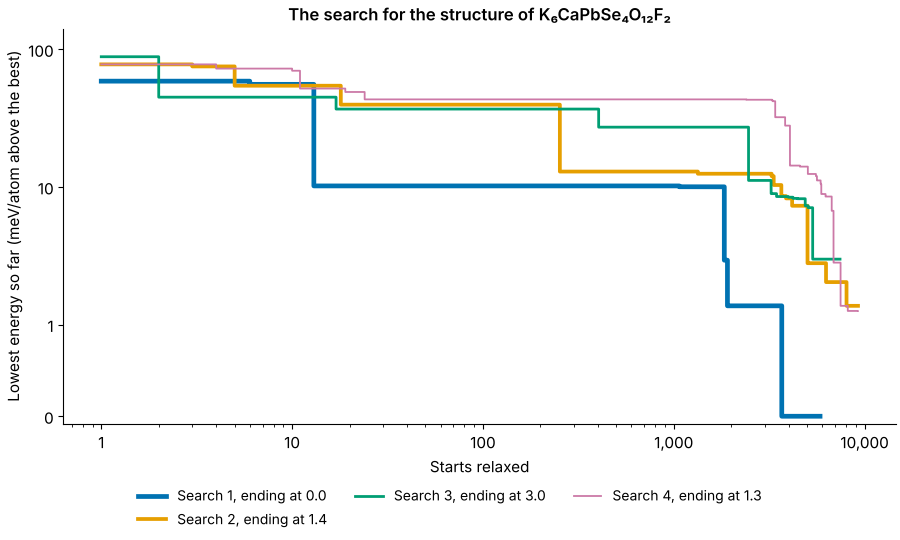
The lowest energy against the number of starts in 4 independent searches, which ended at 0.0, 1.4, 3.0 and 1.3 meV/atom above the lowest state. They were then merged, and 3,960 more starts, not shown, found nothing lower. The energy axis is linear up to 1 meV/atom and logarithmic above.

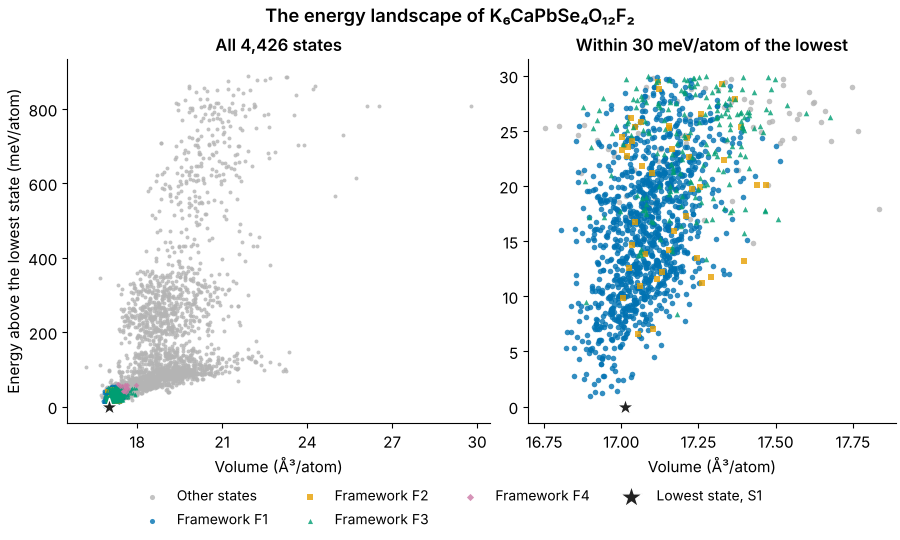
The energy and volume of the 4,426 states that the search relaxed fully, of which 1,439 lie within 30 meV/atom of the lowest. The lowest, S1, has space group P1 and 17.01 Å³/atom. Only the lower starts were followed to the end, so high states are under-counted. A framework's colour marks any state that loosely matches its geometry, in a cell of any size.

## The low-lying structures

S1, with 52 atoms in the cell that was calculated:
P1; a 7.324, b 8.778, c 14.687, α 77.0, β 80.9, γ 75.3
K 0.508 0.999 0.993
K 0.654 0.317 0.587
K 0.012 0.019 0.733
K 0.198 0.316 0.820
K 0.516 0.984 0.743
K 0.362 0.665 0.896
K 0.511 0.997 0.492
K 0.372 0.676 0.393
K 0.666 0.332 0.083
K 0.025 0.978 0.243
K 0.827 0.680 0.160
K 0.520 0.012 0.241
Ca 0.010 0.000 0.988
Ca 0.013 0.997 0.489
Pb 0.832 0.654 0.665
Pb 0.197 0.343 0.312
Se 0.857 0.671 0.913
Se 0.170 0.341 0.562
Se 0.330 0.664 0.650
Se 0.691 0.344 0.829
Se 0.169 0.329 0.067
Se 0.334 0.657 0.149
Se 0.701 0.329 0.331
Se 0.859 0.649 0.418
O 0.045 0.224 0.533
O 0.294 0.218 0.647
O 0.341 0.353 0.978
O 0.733 0.707 0.819
O 0.167 0.637 0.743
O 0.884 0.856 0.912
O 0.606 0.206 0.799
O 0.844 0.242 0.908
O 0.847 0.385 0.730
O 0.234 0.845 0.588
O 0.685 0.645 0.002
O 0.498 0.708 0.700
O 0.129 0.149 0.064
O 0.295 0.280 0.161
O 0.341 0.359 0.470
O 0.730 0.768 0.334
O 0.178 0.613 0.247
O 0.982 0.769 0.445
O 0.531 0.299 0.275
O 0.790 0.142 0.388
O 0.867 0.359 0.239
O 0.181 0.760 0.070
O 0.691 0.631 0.512
O 0.417 0.796 0.180
F 0.250 0.993 0.874
F 0.775 0.995 0.605
F 0.253 0.000 0.374
F 0.774 0.003 0.104
K has 6 to 9 O/F at 2.51–3.27 Å (uncounted ones from 3.36); Ca has 6 O/F at 2.23–2.33 Å; Pb has 4 or 5 O at 2.32–2.76 Å (uncounted ones from 2.83); Se has 3 O at 1.67–1.73 Å.
Volume 17.01 Å³/atom. Energy 0.0 meV/atom.
By those neighbours, the K polyhedra share corners, edges and faces with one another and form a three-dimensional network; no two Ca share an anion; no two Pb share an anion; no two Se share an anion. All the bonds between cations and anions together form a three-dimensional network.

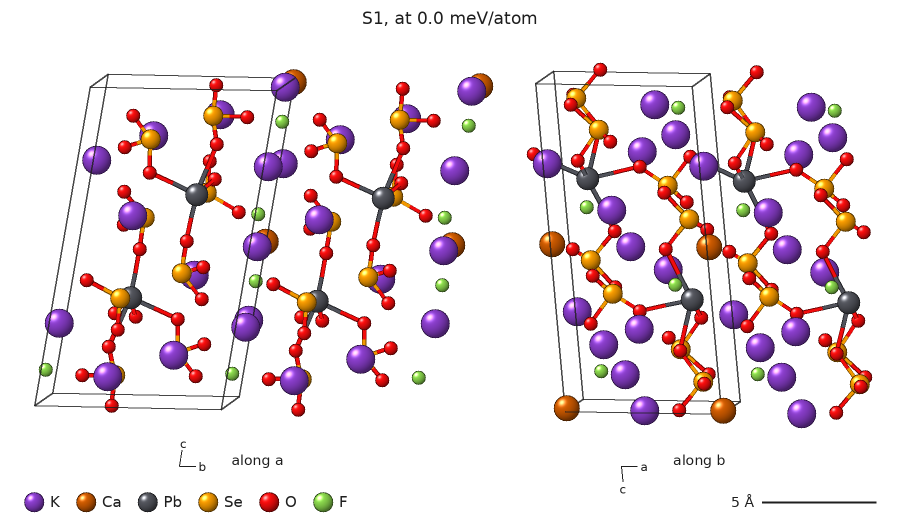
S1, at 0.0 meV/atom, seen along a (left) and along b (right), with its conventional cell outlined. The bonds of K and Ca are left out.

S2, with 52 atoms in the cell that was calculated:
P1; a 7.417, b 8.656, c 14.518, α 77.8, β 81.5, γ 75.9
K 0.371 0.997 0.000
K 0.525 0.322 0.578
K 0.898 0.992 0.739
K 0.058 0.323 0.823
K 0.389 0.005 0.746
K 0.234 0.668 0.898
K 0.385 0.996 0.494
K 0.247 0.675 0.400
K 0.532 0.331 0.083
K 0.885 0.002 0.239
K 0.714 0.676 0.158
K 0.392 0.998 0.242
Ca 0.879 0.998 0.989
Ca 0.885 0.997 0.490
Pb 0.703 0.662 0.667
Pb 0.070 0.333 0.316
Se 0.731 0.646 0.914
Se 0.039 0.340 0.562
Se 0.212 0.663 0.652
Se 0.561 0.335 0.829
Se 0.037 0.346 0.067
Se 0.207 0.661 0.153
Se 0.563 0.333 0.329
Se 0.735 0.651 0.419
O 0.903 0.238 0.526
O 0.159 0.202 0.643
O 0.221 0.350 0.984
O 0.637 0.763 0.816
O 0.047 0.642 0.744
O 0.850 0.764 0.948
O 0.416 0.292 0.766
O 0.670 0.150 0.883
O 0.732 0.386 0.742
O 0.117 0.841 0.586
O 0.544 0.650 0.996
O 0.375 0.716 0.705
O 0.923 0.225 0.033
O 0.139 0.227 0.162
O 0.205 0.358 0.468
O 0.618 0.784 0.336
O 0.045 0.609 0.244
O 0.868 0.757 0.455
O 0.395 0.291 0.275
O 0.653 0.150 0.392
O 0.726 0.355 0.237
O 0.082 0.834 0.094
O 0.566 0.635 0.512
O 0.346 0.728 0.208
F 0.123 0.997 0.878
F 0.653 0.991 0.608
F 0.121 0.005 0.374
F 0.642 0.003 0.103
K has 6 to 10 O/F at 2.49–3.36 Å (uncounted ones from 3.27); Ca has 6 O/F at 2.23–2.36 Å; Pb has 4 O at 2.35–2.67 Å (uncounted ones from 2.74, among them F); Se has 3 O at 1.66–1.72 Å.
Volume 16.90 Å³/atom. Energy +1.0 meV/atom.
By those neighbours, the K polyhedra share corners, edges and faces with one another and form a three-dimensional network; no two Ca share an anion; no two Pb share an anion; no two Se share an anion. All the bonds between cations and anions together form a three-dimensional network.

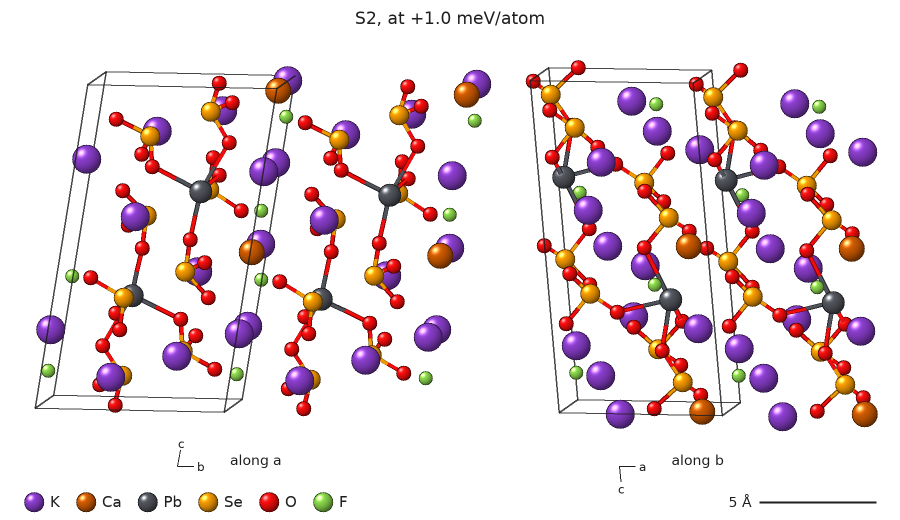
S2, at +1.0 meV/atom, seen along a (left) and along b (right), with its conventional cell outlined. The bonds of K and Ca are left out.

S3, with 52 atoms in the cell that was calculated:
P1; a 7.346, b 7.346, c 17.187, α 101.3, β 99.7, γ 98.5
K 0.698 0.470 0.131
K 0.332 0.107 0.455
K 0.030 0.789 0.792
K 0.540 0.799 0.292
K 0.031 0.774 0.286
K 0.199 0.470 0.631
K 0.049 0.293 0.786
K 0.885 0.160 0.955
K 0.552 0.315 0.796
K 0.018 0.281 0.297
K 0.169 0.958 0.126
K 0.706 0.995 0.626
Ca 0.538 0.818 0.792
Ca 0.510 0.292 0.292
Pb 0.354 0.612 0.960
Pb 0.885 0.644 0.460
Se 0.206 0.959 0.623
Se 0.202 0.455 0.123
Se 0.368 0.622 0.468
Se 0.384 0.138 0.968
Se 0.674 0.475 0.623
Se 0.685 0.986 0.123
Se 0.844 0.142 0.461
Se 0.856 0.655 0.961
O 0.498 0.032 0.901
O 0.277 0.284 0.917
O 0.170 0.678 0.418
O 0.533 0.804 0.466
O 0.054 0.601 0.141
O 0.308 0.444 0.217
O 0.034 0.758 0.596
O 0.589 0.659 0.671
O 0.375 0.599 0.096
O 0.311 0.946 0.717
O 0.199 0.971 0.966
O 0.405 0.440 0.401
O 0.685 0.485 0.970
O 0.014 0.524 0.928
O 0.698 0.155 0.377
O 0.023 0.323 0.470
O 0.786 0.888 0.195
O 0.864 0.148 0.114
O 0.503 0.287 0.614
O 0.078 0.125 0.641
O 0.549 0.119 0.171
O 0.844 0.446 0.695
O 0.759 0.715 0.876
O 0.941 0.952 0.428
F 0.280 0.052 0.288
F 0.315 0.576 0.795
F 0.756 0.518 0.295
F 0.774 0.046 0.788
K has 6 to 9 O/F at 2.52–3.24 Å (uncounted ones from 3.33); Ca has 6 O/F at 2.24–2.35 Å; Pb has 4 O at 2.32–2.72 Å (uncounted ones from 2.75, among them F); Se has 3 O at 1.66–1.72 Å.
Volume 16.94 Å³/atom. Energy +1.3 meV/atom.
By those neighbours, the K polyhedra share corners, edges and faces with one another and form a three-dimensional network; no two Ca share an anion; no two Pb share an anion; no two Se share an anion. All the bonds between cations and anions together form a three-dimensional network.

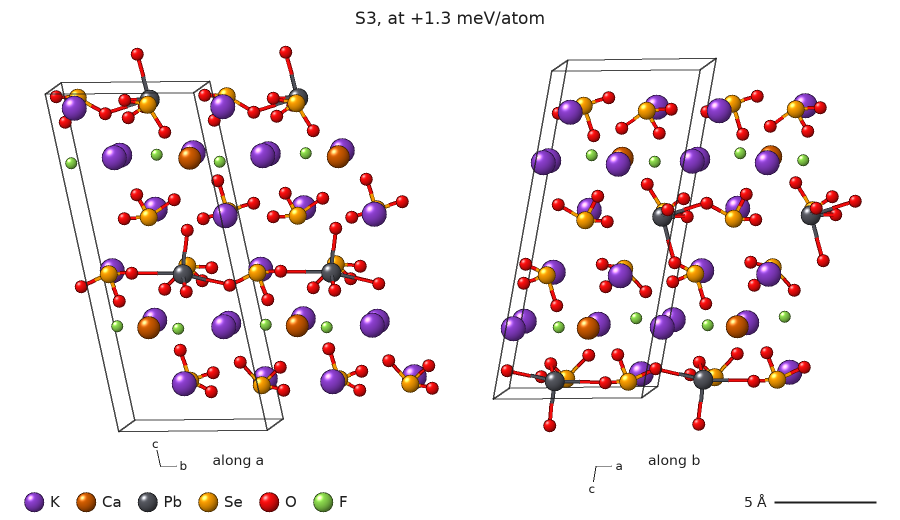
S3, at +1.3 meV/atom, seen along a (left) and along b (right), with its conventional cell outlined. The bonds of K and Ca are left out.

S4, with 26 atoms in the cell that was calculated:
P1; a 7.278, b 7.389, c 8.673, α 75.9, β 77.8, γ 81.6
K 0.473 0.759 0.013
K 0.160 0.425 0.328
K 0.799 0.131 0.671
K 0.952 0.286 0.001
K 0.308 0.606 0.678
K 0.458 0.267 0.990
Ca 0.979 0.779 0.000
Pb 0.612 0.961 0.336
Se 0.298 0.103 0.663
Se 0.127 0.924 0.354
Se 0.825 0.619 0.665
Se 0.652 0.453 0.339
O 0.197 0.994 0.850
O 0.428 0.249 0.699
O 0.469 0.933 0.606
O 0.553 0.295 0.275
O 0.958 0.107 0.352
O 0.792 0.554 0.168
O 0.659 0.519 0.813
O 0.919 0.753 0.756
O 0.996 0.440 0.647
O 0.082 0.814 0.221
O 0.470 0.621 0.358
O 0.322 0.035 0.251
F 0.201 0.536 0.001
F 0.740 0.010 0.000
K has 6 to 8 O/F at 2.53–3.20 Å; Ca has 6 O/F at 2.23–2.36 Å; Pb has 3 O at 2.33–2.39 Å; Se has 3 O at 1.66–1.72 Å.
Volume 16.92 Å³/atom. Energy +1.4 meV/atom.
By those neighbours, the K polyhedra share corners, edges and faces with one another and form a three-dimensional network; no two Ca share an anion; no two Pb share an anion; no two Se share an anion. All the bonds between cations and anions together form a three-dimensional network.

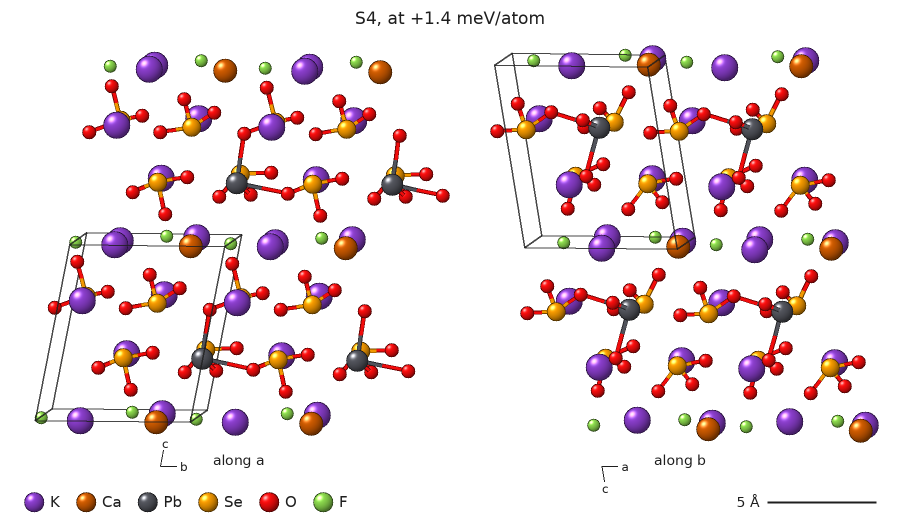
S4, at +1.4 meV/atom, seen along a (left) and along b (right), with its conventional cell outlined. The bonds of K and Ca are left out.

S5, with 52 atoms in the cell that was calculated:
P-1; a 9.595, b 9.978, c 11.061, α 72.1, β 88.5, γ 62.3
K 2i 0.753 0.002 0.249
K 2i 0.422 0.670 0.079
K 1d 0.500 0.000 0.000
K 2i 0.735 0.006 0.755
K 2i 0.889 0.681 0.070
K 2i 0.601 0.334 0.417
K 1b 0.000 0.000 0.500
Ca 1a 0.000 0.000 0.000
Ca 1f 0.500 0.000 0.500
Pb 2i 0.061 0.339 0.410
Se 2i 0.834 0.332 0.156
Se 2i 0.682 0.653 0.820
Se 2i 0.825 0.348 0.676
Se 2i 0.668 0.667 0.344
O 2i 0.880 0.293 0.316
O 2i 0.950 0.150 0.141
O 2i 0.653 0.346 0.154
O 2i 0.627 0.717 0.187
O 2i 0.349 0.651 0.336
O 2i 0.587 0.847 0.365
O 2i 0.906 0.235 0.830
O 2i 0.934 0.229 0.591
O 2i 0.128 0.375 0.181
O 2i 0.603 0.787 0.895
O 2i 0.868 0.609 0.360
O 2i 0.602 0.759 0.665
F 2i 0.236 0.992 0.998
F 2i 0.728 0.012 0.506
K has 6 to 8 O/F at 2.51–3.32 Å (uncounted ones from 3.31); Ca has 6 O/F at 2.23–2.37 Å; Pb has 4 O at 2.34–2.56 Å; Se has 3 O at 1.66–1.73 Å.
Volume 16.98 Å³/atom. Energy +1.4 meV/atom.
By those neighbours, the K polyhedra share corners, edges and faces with one another and form a three-dimensional network; no two Ca share an anion; no two Pb share an anion; no two Se share an anion. All the bonds between cations and anions together form a three-dimensional network.

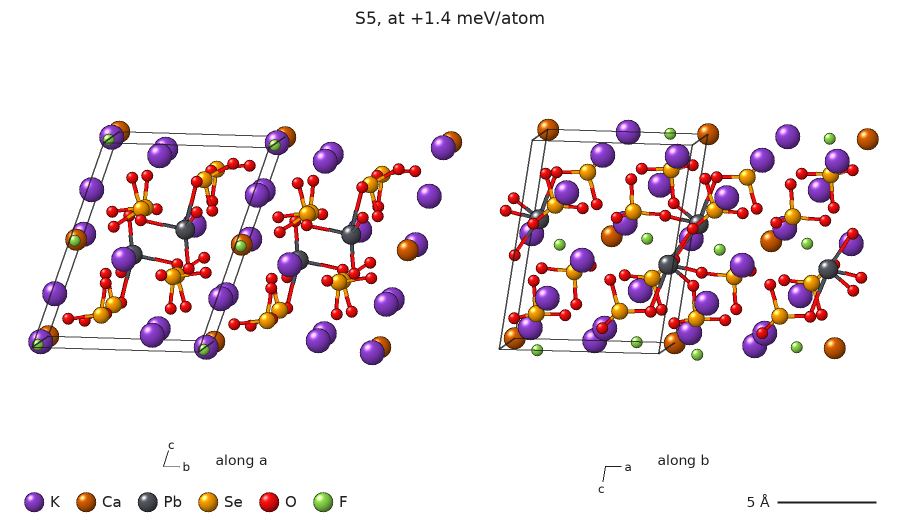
S5, at +1.4 meV/atom, seen along a (left) and along b (right), with its conventional cell outlined. The bonds of K and Ca are left out.

S6, with 52 atoms in the cell that was calculated:
P-1; a 7.276, b 8.671, c 14.849, α 75.8, β 81.4, γ 77.6
K 2i 0.508 0.507 0.748
K 2i 0.995 0.484 0.257
K 1h 0.500 0.500 0.500
K 2i 0.816 0.175 0.671
K 2i 0.656 0.830 0.584
K 1e 0.500 0.500 0.000
K 2i 0.826 0.169 0.181
Ca 1c 0.000 0.500 0.000
Ca 1g 0.000 0.500 0.500
Pb 2i 0.350 0.173 0.907
Se 2i 0.859 0.157 0.421
Se 2i 0.676 0.844 0.837
Se 2i 0.162 0.846 0.073
Se 2i 0.677 0.831 0.338
O 2i 0.112 0.723 0.012
O 2i 0.996 0.839 0.165
O 2i 0.031 0.138 0.332
O 2i 0.207 0.333 0.104
O 2i 0.507 0.149 0.581
O 2i 0.949 0.257 0.484
O 2i 0.640 0.266 0.879
O 2i 0.551 0.785 0.771
O 2i 0.193 0.349 0.616
O 2i 0.496 0.100 0.077
O 2i 0.690 0.299 0.368
O 2i 0.573 0.783 0.254
F 2i 0.233 0.499 0.384
F 2i 0.228 0.497 0.879
K has 6 to 10 O/F at 2.48–3.38 Å (uncounted ones from 3.27); Ca has 6 O/F at 2.23–2.34 Å; Pb has 4 O at 2.33–2.77 Å (uncounted ones from 2.70, among them F); Se has 3 O at 1.66–1.73 Å.
Volume 16.97 Å³/atom. Energy +1.9 meV/atom.
By those neighbours, the K polyhedra share corners, edges and faces with one another and form a three-dimensional network; no two Ca share an anion; the Pb polyhedra share edges with one another and form isolated groups; no two Se share an anion. All the bonds between cations and anions together form a three-dimensional network.

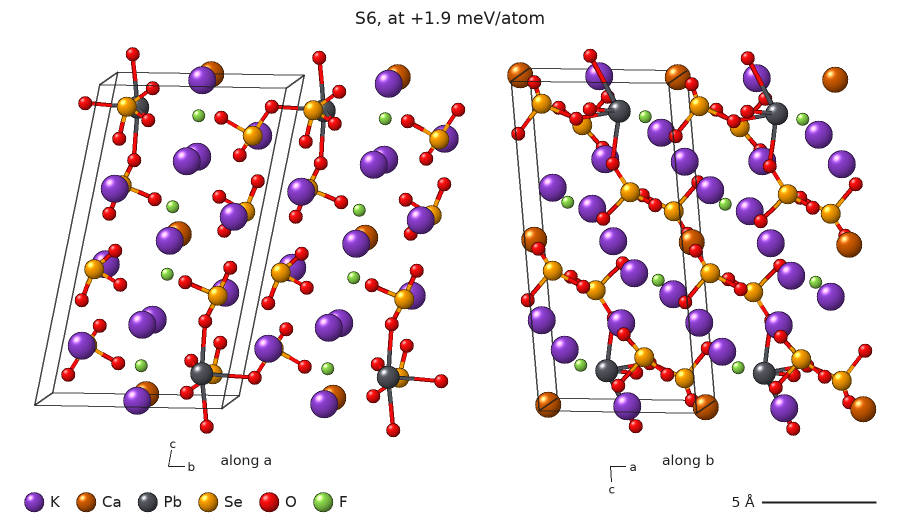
S6, at +1.9 meV/atom, seen along a (left) and along b (right), with its conventional cell outlined. The bonds of K and Ca are left out.

S7, with 26 atoms in the cell that was calculated:
P1; a 5.574, b 8.573, c 9.614, α 88.4, β 88.4, γ 73.3
K 0.385 0.026 0.495
K 0.892 0.006 0.245
K 0.887 0.001 0.748
K 0.213 0.347 0.235
K 0.209 0.332 0.748
K 0.543 0.684 0.266
Ca 0.386 0.009 0.000
Pb 0.536 0.679 0.736
Se 0.725 0.337 0.004
Se 0.049 0.681 0.998
Se 0.050 0.650 0.509
Se 0.703 0.354 0.498
O 0.781 0.789 0.559
O 0.042 0.668 0.335
O 0.716 0.363 0.177
O 0.422 0.322 0.483
O 0.696 0.403 0.672
O 0.985 0.180 0.980
O 0.271 0.771 0.033
O 0.091 0.651 0.824
O 0.492 0.251 0.981
O 0.785 0.836 0.009
O 0.904 0.166 0.498
O 0.280 0.741 0.543
F 0.385 0.017 0.232
F 0.383 0.003 0.766
K has 6 to 8 O/F at 2.54–3.29 Å (uncounted ones from 3.33); Ca has 6 O/F at 2.23–2.32 Å; Pb has 5 O/F at 2.33–2.68 Å; Se has 3 O at 1.67–1.73 Å.
Volume 16.91 Å³/atom. Energy +2.0 meV/atom.
By those neighbours, the K polyhedra share corners, edges and faces with one another and form a three-dimensional network; no two Ca share an anion; no two Pb share an anion; no two Se share an anion. All the bonds between cations and anions together form a three-dimensional network.

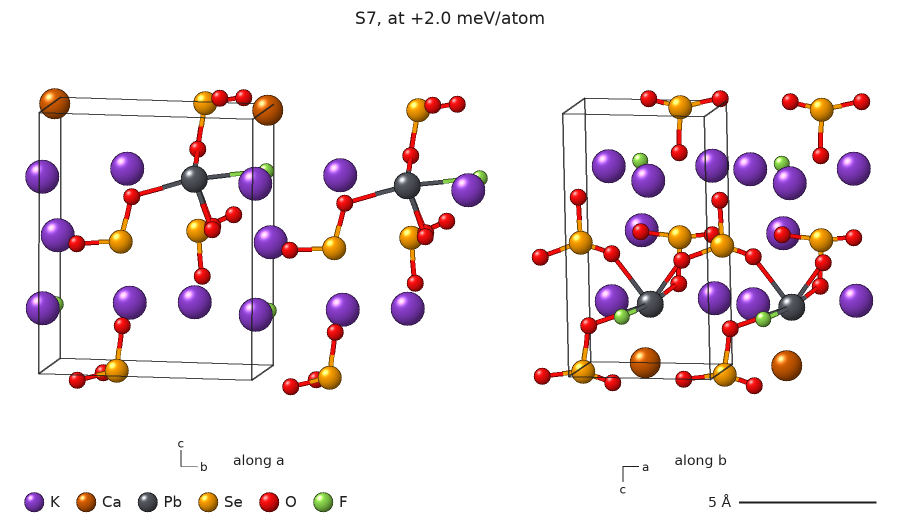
S7, at +2.0 meV/atom, seen along a (left) and along b (right), with its conventional cell outlined. The bonds of K and Ca are left out.

S8, with 52 atoms in the cell that was calculated:
P1; a 7.334, b 8.639, c 14.814, α 76.0, β 80.9, γ 77.8
K 0.494 0.507 0.997
K 0.994 0.507 0.997
K 0.495 0.493 0.758
K 0.820 0.181 0.924
K 0.655 0.824 0.839
K 0.168 0.833 0.070
K 0.494 0.507 0.498
K 0.995 0.507 0.497
K 0.493 0.520 0.237
K 0.808 0.174 0.423
K 0.333 0.190 0.156
K 0.179 0.839 0.572
Ca 0.989 0.507 0.746
Ca 0.999 0.506 0.249
Pb 0.355 0.165 0.664
Pb 0.632 0.848 0.331
Se 0.834 0.155 0.670
Se 0.670 0.846 0.091
Se 0.137 0.846 0.825
Se 0.318 0.167 0.904
Se 0.851 0.167 0.170
Se 0.676 0.842 0.584
Se 0.154 0.858 0.324
Se 0.312 0.171 0.411
O 0.048 0.752 0.758
O 0.966 0.863 0.914
O 0.022 0.150 0.080
O 0.174 0.335 0.854
O 0.481 0.136 0.811
O 0.879 0.289 0.725
O 0.814 0.678 0.141
O 0.498 0.893 0.667
O 0.683 0.310 0.120
O 0.548 0.779 0.027
O 0.439 0.236 0.967
O 0.305 0.703 0.874
O 0.351 0.753 0.376
O 0.992 0.852 0.419
O 0.996 0.161 0.576
O 0.211 0.356 0.357
O 0.490 0.120 0.328
O 0.939 0.262 0.237
O 0.777 0.657 0.638
O 0.507 0.878 0.184
O 0.637 0.259 0.619
O 0.557 0.800 0.507
O 0.431 0.214 0.487
O 0.108 0.725 0.269
F 0.224 0.506 0.129
F 0.763 0.507 0.866
F 0.223 0.508 0.627
F 0.766 0.505 0.368
K has 6 to 9 O/F at 2.54–3.37 Å (uncounted ones from 3.29); Ca has 6 O/F at 2.22–2.37 Å; Pb has 4 O at 2.32–2.54 Å; Se has 3 O at 1.66–1.72 Å.
Volume 17.01 Å³/atom. Energy +2.4 meV/atom.
By those neighbours, the K polyhedra share corners, edges and faces with one another and form a three-dimensional network; no two Ca share an anion; no two Pb share an anion; no two Se share an anion. All the bonds between cations and anions together form a three-dimensional network.

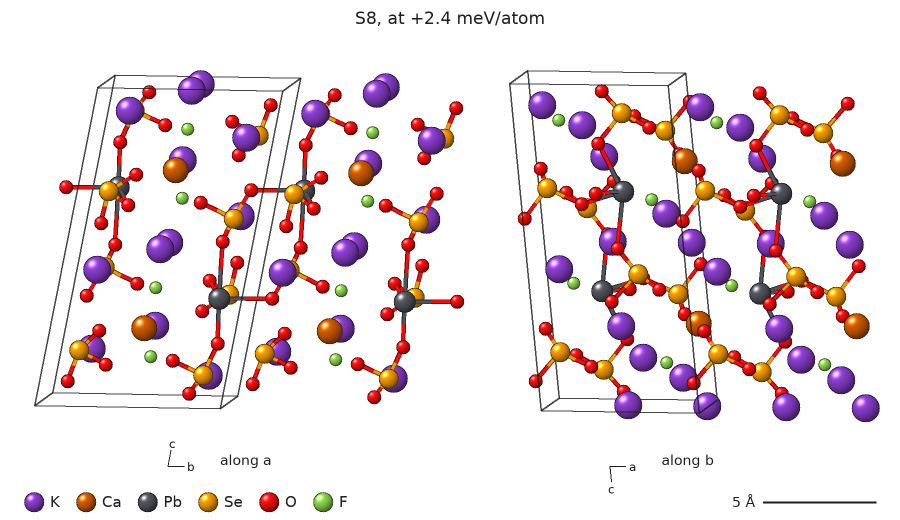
S8, at +2.4 meV/atom, seen along a (left) and along b (right), with its conventional cell outlined. The bonds of K and Ca are left out.

S9, with 52 atoms in the cell that was calculated:
P1; a 9.596, b 9.910, c 11.045, α 73.3, β 89.9, γ 62.3
K 0.988 0.482 0.497
K 0.666 0.163 0.343
K 0.754 0.479 0.230
K 0.011 0.511 0.992
K 0.140 0.152 0.349
K 0.355 0.829 0.167
K 0.474 0.513 0.996
K 0.333 0.822 0.672
K 0.241 0.524 0.714
K 0.530 0.485 0.500
K 0.638 0.179 0.831
K 0.851 0.828 0.668
Ca 0.249 0.493 0.262
Ca 0.748 0.503 0.760
Pb 0.808 0.832 0.168
Pb 0.177 0.175 0.824
Se 0.572 0.864 0.894
Se 0.922 0.176 0.071
Se 0.581 0.827 0.422
Se 0.921 0.156 0.611
Se 0.080 0.812 0.398
Se 0.425 0.139 0.579
Se 0.072 0.841 0.932
Se 0.407 0.168 0.090
O 0.648 0.751 0.048
O 0.643 0.736 0.811
O 0.379 0.900 0.892
O 0.836 0.286 0.463
O 0.599 0.140 0.591
O 0.842 0.273 0.706
O 0.684 0.662 0.550
O 0.648 0.752 0.299
O 0.887 0.862 0.916
O 0.886 0.186 0.217
O 0.108 0.133 0.617
O 0.807 0.371 0.978
O 0.095 0.829 0.543
O 0.198 0.612 0.424
O 0.894 0.831 0.382
O 0.355 0.239 0.929
O 0.109 0.152 0.072
O 0.327 0.339 0.127
O 0.144 0.734 0.090
O 0.171 0.703 0.860
O 0.398 0.848 0.414
O 0.322 0.256 0.669
O 0.605 0.114 0.105
O 0.339 0.255 0.427
F 0.480 0.497 0.253
F 0.008 0.505 0.246
F 0.984 0.502 0.750
F 0.515 0.502 0.752
K has 6 to 10 O/F at 2.56–3.36 Å (uncounted ones from 3.22); Ca has 6 O/F at 2.24–2.35 Å; Pb has 4 or 5 O at 2.35–2.79 Å (uncounted ones from 2.74, among them F); Se has 3 O at 1.67–1.71 Å.
Volume 16.93 Å³/atom. Energy +2.4 meV/atom.
By those neighbours, the K polyhedra share corners, edges and faces with one another and form a three-dimensional network; no two Ca share an anion; no two Pb share an anion; no two Se share an anion. All the bonds between cations and anions together form a three-dimensional network.

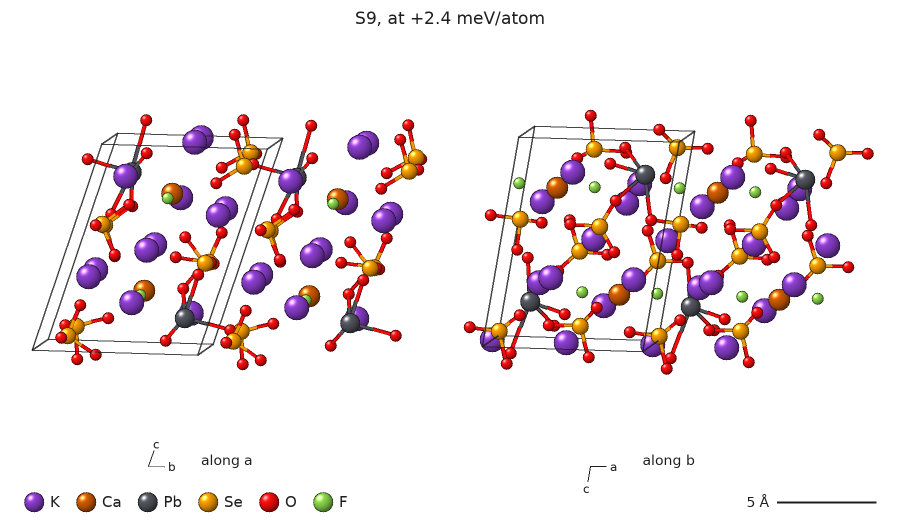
S9, at +2.4 meV/atom, seen along a (left) and along b (right), with its conventional cell outlined. The bonds of K and Ca are left out.

S10, with 52 atoms in the cell that was calculated:
P1; a 9.589, b 9.938, c 11.141, α 72.3, β 89.0, γ 62.0
K 0.010 0.495 0.562
K 0.668 0.169 0.390
K 0.747 0.500 0.311
K 0.988 0.505 0.060
K 0.132 0.190 0.377
K 0.849 0.832 0.734
K 0.509 0.485 0.061
K 0.820 0.831 0.232
K 0.249 0.505 0.806
K 0.521 0.479 0.556
K 0.641 0.165 0.895
K 0.354 0.820 0.239
Ca 0.244 0.505 0.311
Ca 0.749 0.499 0.809
Pb 0.323 0.838 0.712
Pb 0.182 0.166 0.898
Se 0.082 0.830 0.472
Se 0.925 0.155 0.129
Se 0.071 0.836 0.997
Se 0.924 0.161 0.655
Se 0.573 0.837 0.966
Se 0.423 0.152 0.637
Se 0.566 0.849 0.491
Se 0.410 0.164 0.157
O 0.128 0.799 0.630
O 0.203 0.646 0.462
O 0.901 0.842 0.470
O 0.873 0.218 0.499
O 0.600 0.146 0.648
O 0.842 0.340 0.680
O 0.129 0.752 0.157
O 0.184 0.685 0.941
O 0.371 0.887 0.496
O 0.845 0.291 0.204
O 0.123 0.110 0.665
O 0.838 0.263 0.976
O 0.615 0.781 0.123
O 0.658 0.660 0.938
O 0.373 0.892 0.948
O 0.355 0.220 0.997
O 0.113 0.131 0.125
O 0.295 0.336 0.189
O 0.644 0.744 0.645
O 0.634 0.712 0.418
O 0.889 0.851 0.980
O 0.321 0.266 0.727
O 0.590 0.152 0.159
O 0.337 0.274 0.487
F 0.481 0.494 0.306
F 0.008 0.511 0.315
F 0.979 0.507 0.816
F 0.518 0.496 0.793
K has 6 to 9 O/F at 2.50–3.32 Å (uncounted ones from 3.30); Ca has 6 O/F at 2.23–2.41 Å; Pb has 3 or 4 O at 2.34–2.56 Å; Se has 3 O at 1.66–1.72 Å.
Volume 16.99 Å³/atom. Energy +2.4 meV/atom.
By those neighbours, the K polyhedra share corners, edges and faces with one another and form a three-dimensional network; no two Ca share an anion; no two Pb share an anion; no two Se share an anion. All the bonds between cations and anions together form a three-dimensional network.

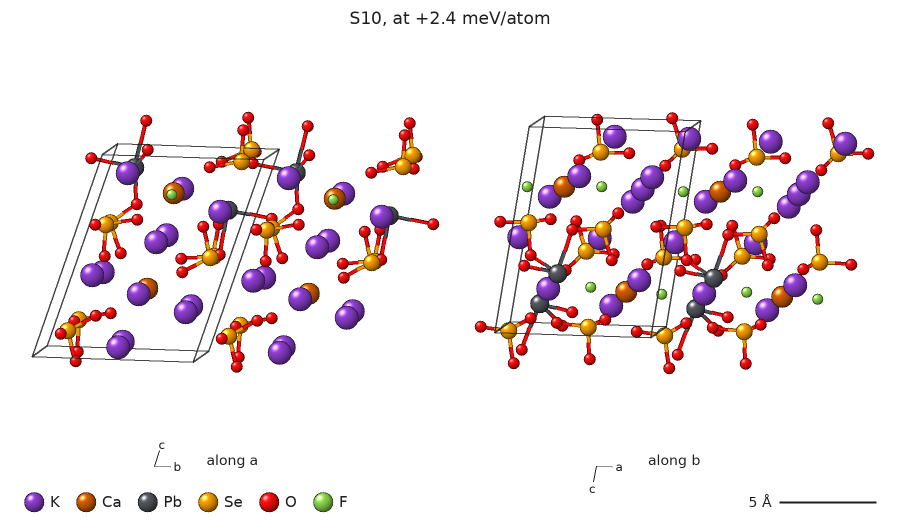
S10, at +2.4 meV/atom, seen along a (left) and along b (right), with its conventional cell outlined. The bonds of K and Ca are left out.

S11, with 52 atoms in the cell that was calculated:
P1; a 9.600, b 9.923, c 11.106, α 71.7, β 88.8, γ 62.1
K 0.000 0.498 0.500
K 0.666 0.175 0.329
K 0.749 0.490 0.258
K 0.998 0.498 0.000
K 0.147 0.165 0.330
K 0.352 0.824 0.174
K 0.500 0.498 0.000
K 0.333 0.820 0.671
K 0.250 0.504 0.744
K 0.499 0.497 0.500
K 0.647 0.171 0.826
K 0.851 0.830 0.670
Ca 0.247 0.498 0.251
Ca 0.751 0.497 0.748
Pb 0.815 0.832 0.173
Pb 0.183 0.163 0.828
Se 0.584 0.838 0.904
Se 0.925 0.157 0.071
Se 0.575 0.850 0.421
Se 0.921 0.166 0.597
Se 0.078 0.830 0.403
Se 0.424 0.145 0.578
Se 0.073 0.839 0.929
Se 0.414 0.157 0.096
O 0.631 0.778 0.065
O 0.674 0.663 0.875
O 0.389 0.883 0.891
O 0.888 0.205 0.440
O 0.597 0.147 0.585
O 0.810 0.352 0.609
O 0.665 0.729 0.572
O 0.677 0.735 0.331
O 0.891 0.852 0.920
O 0.820 0.302 0.133
O 0.109 0.137 0.619
O 0.855 0.251 0.912
O 0.112 0.788 0.560
O 0.189 0.644 0.389
O 0.890 0.858 0.381
O 0.369 0.215 0.935
O 0.108 0.143 0.079
O 0.323 0.334 0.124
O 0.143 0.744 0.088
O 0.180 0.695 0.867
O 0.401 0.848 0.415
O 0.321 0.261 0.669
O 0.609 0.112 0.109
O 0.334 0.266 0.427
F 0.481 0.497 0.252
F 0.011 0.503 0.246
F 0.988 0.492 0.754
F 0.518 0.498 0.748
K has 6 to 10 O/F at 2.51–3.25 Å (uncounted ones from 3.31); Ca has 6 O/F at 2.23–2.35 Å; Pb has 6 O/F at 2.41–2.85 Å; Se has 3 O at 1.67–1.71 Å.
Volume 16.88 Å³/atom. Energy +2.5 meV/atom.
By those neighbours, the K polyhedra share corners, edges and faces with one another and form a three-dimensional network; no two Ca share an anion; no two Pb share an anion; no two Se share an anion. All the bonds between cations and anions together form a three-dimensional network.

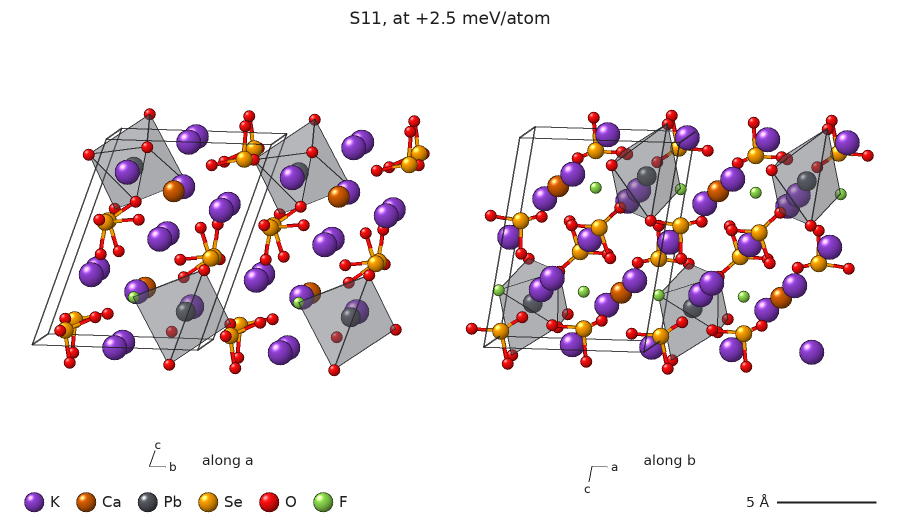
S11, at +2.5 meV/atom, seen along a (left) and along b (right), with its conventional cell outlined. Polyhedra are drawn round Pb, and the bonds of K and Ca are left out.

S12, with 52 atoms in the cell that was calculated:
P1; a 9.595, b 9.951, c 11.061, α 73.5, β 89.3, γ 62.1
K 0.008 0.493 0.558
K 0.671 0.175 0.394
K 0.737 0.518 0.321
K 0.961 0.519 0.060
K 0.132 0.177 0.393
K 0.845 0.833 0.723
K 0.501 0.516 0.061
K 0.821 0.844 0.220
K 0.244 0.498 0.826
K 0.499 0.483 0.563
K 0.645 0.177 0.895
K 0.345 0.837 0.225
Ca 0.241 0.508 0.302
Ca 0.741 0.505 0.798
Pb 0.313 0.829 0.726
Pb 0.175 0.174 0.892
Se 0.079 0.826 0.471
Se 0.913 0.182 0.129
Se 0.066 0.859 0.984
Se 0.917 0.146 0.664
Se 0.572 0.853 0.949
Se 0.415 0.156 0.629
Se 0.569 0.829 0.484
Se 0.402 0.192 0.148
O 0.132 0.776 0.632
O 0.187 0.649 0.446
O 0.894 0.851 0.467
O 0.848 0.269 0.516
O 0.592 0.149 0.648
O 0.848 0.266 0.755
O 0.143 0.749 0.138
O 0.181 0.740 0.900
O 0.379 0.860 0.488
O 0.866 0.256 0.250
O 0.115 0.100 0.673
O 0.808 0.346 0.003
O 0.643 0.718 0.093
O 0.635 0.740 0.850
O 0.373 0.904 0.939
O 0.369 0.203 0.993
O 0.104 0.149 0.121
O 0.287 0.385 0.142
O 0.603 0.808 0.341
O 0.678 0.638 0.583
O 0.894 0.857 0.968
O 0.305 0.279 0.714
O 0.586 0.170 0.154
O 0.339 0.272 0.476
F 0.478 0.500 0.309
F 0.006 0.512 0.308
F 0.973 0.511 0.805
F 0.507 0.502 0.805
K has 6 to 9 O/F at 2.54–3.37 Å (uncounted ones from 3.32); Ca has 6 O/F at 2.23–2.35 Å; Pb has 4 or 5 O at 2.34–2.81 Å (uncounted ones from 2.75, among them F); Se has 3 O at 1.66–1.73 Å.
Volume 17.03 Å³/atom. Energy +2.6 meV/atom.
By those neighbours, the K polyhedra share corners, edges and faces with one another and form a three-dimensional network; no two Ca share an anion; the Pb polyhedra share corners with one another and form isolated groups; no two Se share an anion. All the bonds between cations and anions together form a three-dimensional network.

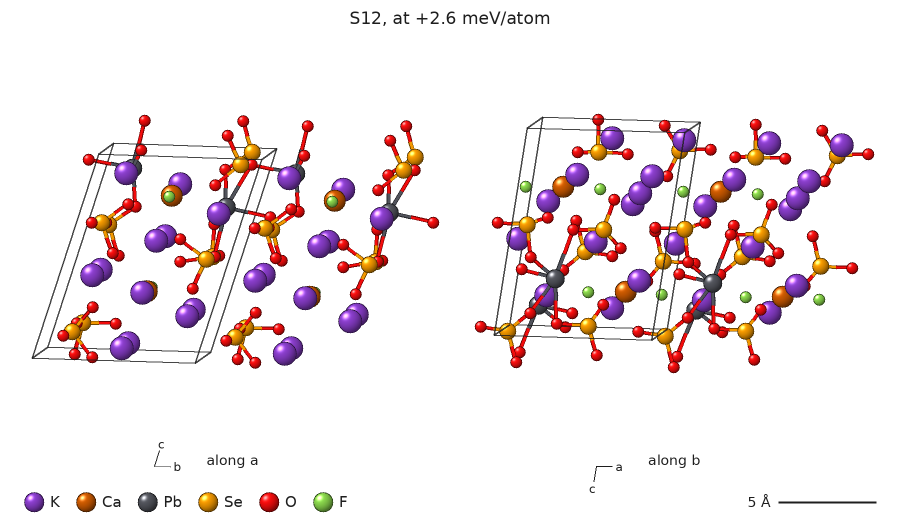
S12, at +2.6 meV/atom, seen along a (left) and along b (right), with its conventional cell outlined. The bonds of K and Ca are left out.

S13, with 52 atoms in the cell that was calculated:
P1; a 7.291, b 7.399, c 17.098, α 100.8, β 98.6, γ 98.6
K 0.104 0.184 0.835
K 0.581 0.167 0.341
K 0.416 0.499 0.500
K 0.416 0.000 0.500
K 0.915 0.999 0.500
K 0.742 0.307 0.664
K 0.090 0.692 0.337
K 0.416 0.000 0.000
K 0.416 0.500 0.000
K 0.916 0.500 0.000
K 0.251 0.832 0.659
K 0.728 0.816 0.166
Ca 0.916 0.000 0.000
Ca 0.916 0.499 0.500
Pb 0.276 0.348 0.169
Pb 0.556 0.651 0.831
Se 0.240 0.342 0.669
Se 0.771 0.826 0.671
Se 0.072 0.676 0.825
Se 0.595 0.155 0.832
Se 0.236 0.845 0.168
Se 0.759 0.324 0.175
Se 0.061 0.173 0.329
Se 0.592 0.657 0.331
O 0.415 0.976 0.822
O 0.022 0.854 0.890
O 0.908 0.493 0.827
O 0.234 0.146 0.399
O 0.941 0.013 0.678
O 0.367 0.179 0.643
O 0.562 0.372 0.120
O 0.413 0.541 0.698
O 0.108 0.849 0.078
O 0.810 0.146 0.110
O 0.489 0.343 0.857
O 0.703 0.628 0.420
O 0.419 0.458 0.302
O 0.973 0.353 0.377
O 0.891 0.986 0.323
O 0.269 0.627 0.880
O 0.924 0.507 0.173
O 0.343 0.657 0.143
O 0.859 0.646 0.623
O 0.417 0.024 0.179
O 0.130 0.370 0.580
O 0.598 0.852 0.601
O 0.466 0.820 0.358
O 0.724 0.151 0.922
F 0.691 0.262 0.503
F 0.150 0.238 0.001
F 0.682 0.762 0.999
F 0.141 0.737 0.498
K has 6 to 10 O/F at 2.52–3.35 Å (uncounted ones from 3.28); Ca has 6 O/F at 2.23–2.34 Å; Pb has 3 O at 2.29–2.40 Å; Se has 3 O at 1.66–1.73 Å.
Volume 16.94 Å³/atom. Energy +2.8 meV/atom.
By those neighbours, the K polyhedra share corners, edges and faces with one another and form a three-dimensional network; no two Ca share an anion; no two Pb share an anion; no two Se share an anion. All the bonds between cations and anions together form a three-dimensional network.

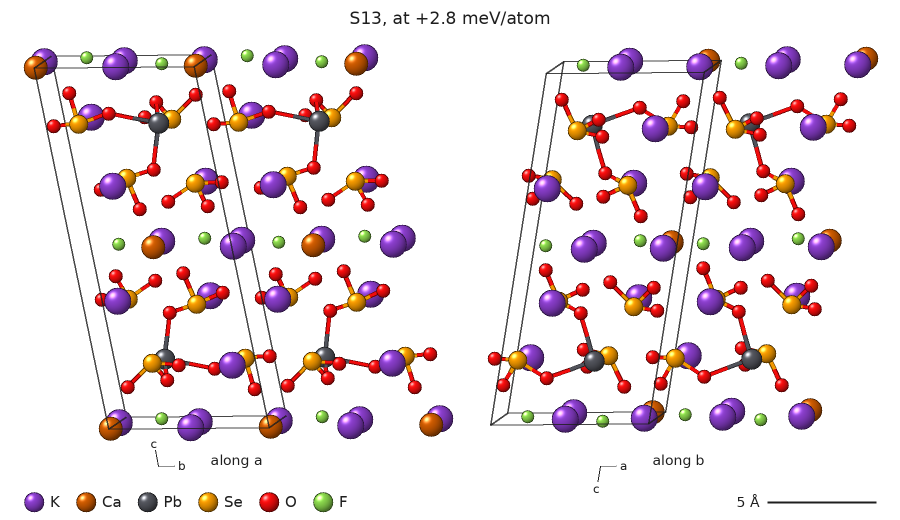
S13, at +2.8 meV/atom, seen along a (left) and along b (right), with its conventional cell outlined. The bonds of K and Ca are left out.

S14, with 26 atoms in the cell that was calculated:
P1; a 5.542, b 9.637, c 9.712, α 118.0, β 103.9, γ 91.9
K 0.483 0.571 0.029
K 0.972 0.300 0.993
K 0.991 0.804 0.010
K 0.655 0.979 0.344
K 0.671 0.473 0.331
K 0.320 0.165 0.679
Ca 0.485 0.064 0.008
Pb 0.346 0.640 0.680
Se 0.164 0.743 0.350
Se 0.821 0.891 0.683
Se 0.813 0.393 0.649
Se 0.153 0.233 0.342
O 0.086 0.507 0.788
O 0.813 0.224 0.659
O 0.144 0.922 0.359
O 0.379 0.171 0.251
O 0.195 0.432 0.401
O 0.973 0.613 0.163
O 0.590 0.972 0.765
O 0.771 0.704 0.658
O 0.455 0.715 0.331
O 0.078 0.980 0.847
O 0.887 0.163 0.186
O 0.585 0.472 0.743
F 0.472 0.295 0.006
F 0.503 0.830 0.007
K has 6 to 9 O/F at 2.56–3.31 Å (uncounted ones from 3.24); Ca has 6 O/F at 2.24–2.33 Å; Pb has 4 O at 2.32–2.58 Å; Se has 3 O at 1.67–1.72 Å.
Volume 16.85 Å³/atom. Energy +2.8 meV/atom.
By those neighbours, the K polyhedra share corners, edges and faces with one another and form a three-dimensional network; no two Ca share an anion; no two Pb share an anion; no two Se share an anion. All the bonds between cations and anions together form a three-dimensional network.

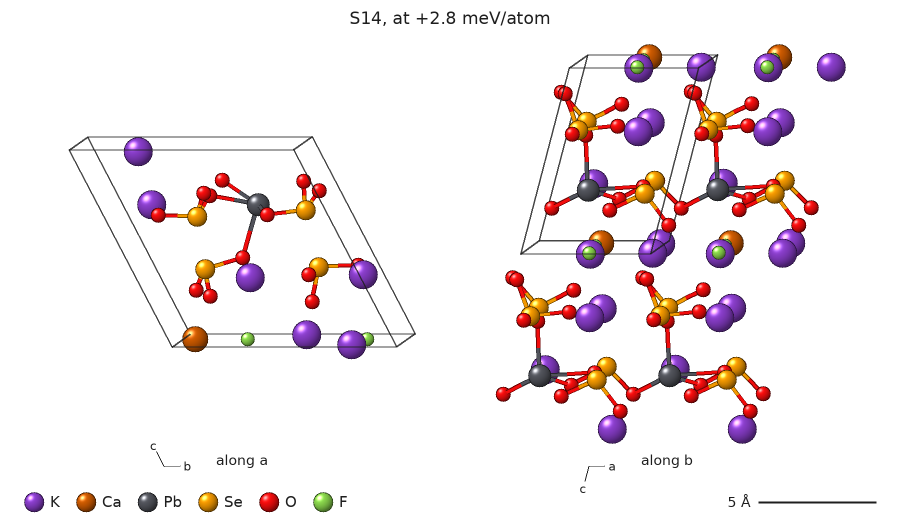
S14, at +2.8 meV/atom, seen along a (left) and along b (right), with its conventional cell outlined. The bonds of K and Ca are left out.

S15, with 52 atoms in the cell that was calculated:
P1; a 7.335, b 7.341, c 17.116, α 99.7, β 99.4, γ 98.6
K 0.428 0.699 0.052
K 0.910 0.714 0.552
K 0.251 0.017 0.208
K 0.225 0.535 0.710
K 0.204 0.041 0.717
K 0.546 0.328 0.877
K 0.562 0.850 0.376
K 0.758 0.993 0.221
K 0.721 0.486 0.213
K 0.702 0.010 0.714
K 0.068 0.844 0.878
K 0.039 0.346 0.379
Ca 0.230 0.524 0.215
Ca 0.735 0.516 0.716
Pb 0.374 0.162 0.546
Pb 0.881 0.156 0.046
Se 0.072 0.843 0.384
Se 0.572 0.835 0.883
Se 0.403 0.682 0.546
Se 0.914 0.663 0.036
Se 0.554 0.372 0.381
Se 0.068 0.366 0.882
Se 0.872 0.201 0.537
Se 0.400 0.190 0.047
O 0.084 0.635 0.108
O 0.734 0.490 0.036
O 0.324 0.877 0.588
O 0.214 0.514 0.535
O 0.245 0.550 0.891
O 0.434 0.890 0.806
O 0.273 0.013 0.411
O 0.376 0.463 0.335
O 0.683 0.674 0.839
O 0.088 0.741 0.290
O 0.836 0.856 0.080
O 0.550 0.648 0.626
O 0.596 0.112 0.089
O 0.232 0.001 0.038
O 0.857 0.373 0.612
O 0.694 0.027 0.540
O 0.174 0.183 0.861
O 0.748 0.032 0.911
O 0.743 0.544 0.393
O 0.909 0.974 0.367
O 0.931 0.364 0.791
O 0.589 0.207 0.308
O 0.364 0.339 0.126
O 0.061 0.113 0.576
F 0.955 0.762 0.717
F 0.477 0.743 0.215
F 0.489 0.290 0.714
F 0.001 0.281 0.214
K has 5 to 8 O/F at 2.52–3.31 Å (uncounted ones from 3.13); Ca has 6 O/F at 2.24–2.35 Å; Pb has 3 or 4 O at 2.32–2.69 Å; Se has 3 O at 1.66–1.73 Å.
Volume 16.95 Å³/atom. Energy +2.8 meV/atom.
By those neighbours, the K polyhedra share corners, edges and faces with one another and form a three-dimensional network; no two Ca share an anion; no two Pb share an anion; no two Se share an anion. All the bonds between cations and anions together form a three-dimensional network.

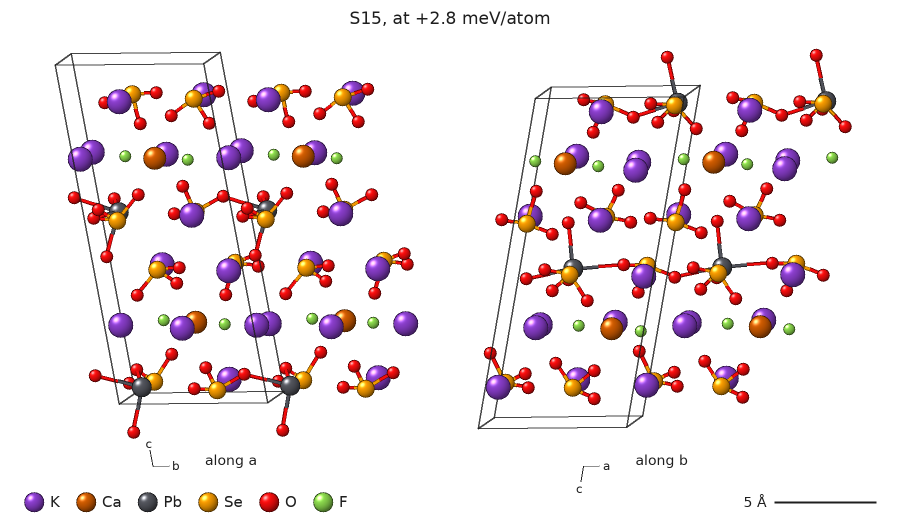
S15, at +2.8 meV/atom, seen along a (left) and along b (right), with its conventional cell outlined. The bonds of K and Ca are left out.

S16, with 26 atoms in the cell that was calculated:
P1; a 7.245, b 7.431, c 8.797, α 75.4, β 73.9, γ 81.8
K 0.522 0.022 0.013
K 0.673 0.204 0.328
K 0.370 0.832 0.676
K 0.040 0.508 0.999
K 0.847 0.348 0.671
K 0.542 0.527 0.990
Ca 0.018 0.015 0.001
Pb 0.205 0.663 0.335
Se 0.858 0.871 0.673
Se 0.684 0.690 0.352
Se 0.351 0.335 0.659
Se 0.172 0.174 0.339
O 0.890 0.859 0.860
O 0.735 0.685 0.705
O 0.687 0.049 0.653
O 0.299 0.369 0.272
O 0.854 0.511 0.341
O 0.127 0.153 0.167
O 0.409 0.381 0.814
O 0.191 0.172 0.746
O 0.203 0.532 0.606
O 0.802 0.874 0.232
O 0.348 0.005 0.365
O 0.543 0.650 0.239
F 0.795 0.255 0.998
F 0.257 0.785 0.004
K has 6 to 9 O/F at 2.53–3.30 Å (uncounted ones from 3.32); Ca has 6 O/F at 2.23–2.35 Å; Pb has 3 O at 2.34–2.35 Å; Se has 3 O at 1.66–1.73 Å.
Volume 16.89 Å³/atom. Energy +2.9 meV/atom.
By those neighbours, the K polyhedra share corners, edges and faces with one another and form a three-dimensional network; no two Ca share an anion; no two Pb share an anion; no two Se share an anion. All the bonds between cations and anions together form a three-dimensional network.

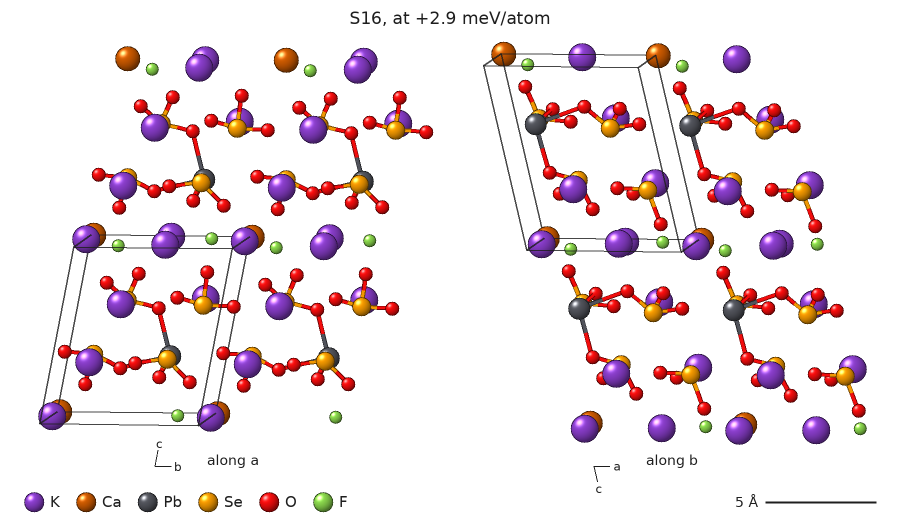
S16, at +2.9 meV/atom, seen along a (left) and along b (right), with its conventional cell outlined. The bonds of K and Ca are left out.

S17, with 52 atoms in the cell that was calculated:
P1; a 5.566, b 9.586, c 16.614, α 91.0, β 91.3, γ 91.5
K 0.751 0.744 0.585
K 0.743 0.255 0.916
K 0.245 0.237 0.749
K 0.738 0.745 0.262
K 0.747 0.995 0.755
K 0.243 0.996 0.245
K 0.261 0.240 0.080
K 0.764 0.237 0.592
K 0.721 0.747 0.906
K 0.248 0.762 0.416
K 0.249 0.753 0.739
K 0.761 0.241 0.252
Ca 0.746 0.495 0.748
Ca 0.257 0.499 0.250
Pb 0.218 0.753 0.076
Pb 0.270 0.239 0.415
Se 0.242 0.491 0.910
Se 0.750 0.493 0.413
Se 0.770 0.507 0.088
Se 0.249 0.500 0.585
Se 0.224 0.989 0.922
Se 0.757 0.008 0.431
Se 0.758 0.001 0.085
Se 0.251 0.999 0.572
O 0.064 0.468 0.662
O 0.041 0.473 0.128
O 0.490 0.533 0.367
O 0.419 0.524 0.831
O 0.710 0.320 0.431
O 0.261 0.318 0.921
O 0.233 0.673 0.573
O 0.814 0.681 0.066
O 0.942 0.494 0.336
O 0.962 0.508 0.871
O 0.524 0.482 0.628
O 0.591 0.512 0.168
O 0.069 0.001 0.650
O 0.063 0.969 0.096
O 0.488 0.041 0.383
O 0.343 0.988 0.830
O 0.755 0.833 0.425
O 0.236 0.812 0.944
O 0.256 0.175 0.547
O 0.762 0.175 0.077
O 0.964 0.054 0.363
O 0.929 0.006 0.904
O 0.525 0.983 0.613
O 0.664 0.976 0.178
F 0.224 0.731 0.251
F 0.733 0.263 0.755
F 0.275 0.266 0.244
F 0.761 0.728 0.745
K has 6 to 9 O/F at 2.53–3.30 Å (uncounted ones from 3.28); Ca has 6 O/F at 2.23–2.34 Å; Pb has 3 or 4 O at 2.28–2.56 Å; Se has 3 O at 1.66–1.75 Å.
Volume 17.03 Å³/atom. Energy +3.0 meV/atom.
By those neighbours, the K polyhedra share corners, edges and faces with one another and form a three-dimensional network; no two Ca share an anion; no two Pb share an anion; no two Se share an anion. All the bonds between cations and anions together form a three-dimensional network.

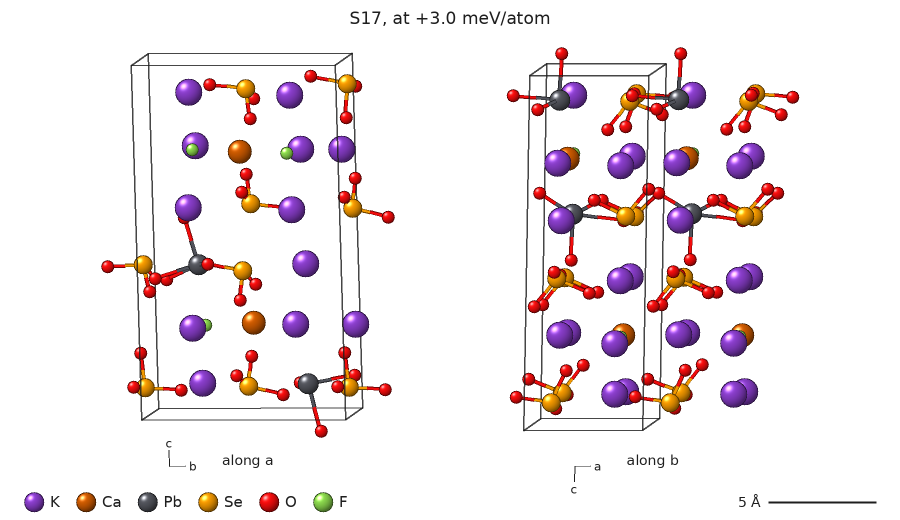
S17, at +3.0 meV/atom, seen along a (left) and along b (right), with its conventional cell outlined. The bonds of K and Ca are left out.

S18, with 26 atoms in the cell that was calculated:
P1; a 5.594, b 8.602, c 9.618, α 88.8, β 89.9, γ 72.6
K 0.382 0.990 0.495
K 0.890 0.010 0.747
K 0.866 0.020 0.245
K 0.570 0.670 0.752
K 0.528 0.684 0.240
K 0.250 0.333 0.727
Ca 0.386 0.009 0.991
Pb 0.204 0.338 0.254
Se 0.038 0.681 0.989
Se 0.744 0.338 0.989
Se 0.718 0.368 0.481
Se 0.058 0.665 0.495
O 0.505 0.268 0.448
O 0.746 0.347 0.655
O 0.083 0.658 0.817
O 0.862 0.855 0.496
O 0.046 0.614 0.322
O 0.154 0.834 0.027
O 0.050 0.244 0.963
O 0.735 0.367 0.163
O 0.726 0.772 0.000
O 0.618 0.185 0.972
O 0.341 0.692 0.505
O 0.997 0.235 0.428
F 0.388 0.999 0.759
F 0.381 0.016 0.225
K has 6 to 8 O/F at 2.54–3.23 Å; Ca has 6 O/F at 2.23–2.33 Å; Pb has 5 O/F at 2.34–2.70 Å; Se has 3 O at 1.67–1.73 Å.
Volume 16.98 Å³/atom. Energy +3.2 meV/atom.

S19, with 52 atoms in the cell that was calculated:
P-1; a 7.459, b 8.629, c 14.572, α 77.3, β 81.0, γ 76.0
K 2i 0.492 0.490 0.765
K 2i 0.643 0.834 0.848
K 1g 0.000 0.500 0.500
K 2i 0.170 0.825 0.081
K 1h 0.500 0.500 0.500
K 2i 0.349 0.183 0.663
K 1c 0.000 0.500 0.000
K 1e 0.500 0.500 0.000
Ca 2i 0.992 0.504 0.748
Pb 2i 0.815 0.163 0.421
Se 2i 0.848 0.153 0.670
Se 2i 0.153 0.844 0.818
Se 2i 0.336 0.163 0.410
Se 2i 0.691 0.834 0.085
O 2i 0.017 0.746 0.780
O 2i 0.275 0.702 0.895
O 2i 0.336 0.848 0.247
O 2i 0.752 0.269 0.572
O 2i 0.177 0.121 0.504
O 2i 0.964 0.276 0.700
O 2i 0.536 0.766 0.041
O 2i 0.793 0.667 0.159
O 2i 0.857 0.852 0.993
O 2i 0.232 0.348 0.357
O 2i 0.495 0.207 0.467
O 2i 0.317 0.866 0.722
F 2i 0.235 0.515 0.633
F 2i 0.237 0.498 0.135
K has 6 to 10 O/F at 2.53–3.44 Å (uncounted ones from 3.35); Ca has 6 O/F at 2.21–2.38 Å; Pb has 5 O/F at 2.34–2.66 Å; Se has 3 O at 1.66–1.72 Å.
Volume 16.97 Å³/atom. Energy +3.5 meV/atom.

S20, with 52 atoms in the cell that was calculated:
P-1; a 7.450, b 8.801, c 14.516, α 74.2, β 80.9, γ 75.6
K 1e 0.500 0.500 0.000
K 1c 0.000 0.500 0.000
K 2i 0.490 0.516 0.757
K 2i 0.806 0.172 0.927
K 2i 0.675 0.819 0.839
K 1h 0.500 0.500 0.500
K 1g 0.000 0.500 0.500
K 2i 0.818 0.174 0.419
Ca 2i 0.995 0.499 0.749
Pb 2i 0.358 0.163 0.665
Se 2i 0.839 0.173 0.670
Se 2i 0.677 0.840 0.096
Se 2i 0.144 0.837 0.832
Se 2i 0.680 0.854 0.580
O 2i 0.123 0.669 0.801
O 2i 0.968 0.858 0.919
O 2i 0.138 0.250 0.839
O 2i 0.498 0.139 0.813
O 2i 0.838 0.357 0.684
O 2i 0.485 0.888 0.659
O 2i 0.667 0.232 0.108
O 2i 0.631 0.692 0.058
O 2i 0.990 0.854 0.419
O 2i 0.163 0.262 0.345
O 2i 0.648 0.215 0.607
O 2i 0.625 0.726 0.528
F 2i 0.234 0.501 0.133
F 2i 0.237 0.496 0.635
K has 6 to 10 O/F at 2.53–3.38 Å (uncounted ones from 3.29); Ca has 6 O/F at 2.22–2.35 Å; Pb has 4 O at 2.31–2.70 Å (uncounted ones from 2.77, among them F); Se has 3 O at 1.67–1.72 Å.
Volume 16.98 Å³/atom. Energy +3.8 meV/atom.

S512, with 26 atoms in the cell that was calculated:
P1; a 7.108, b 7.457, c 9.153, α 74.7, β 77.4, γ 80.0
K 0.524 0.002 0.019
K 0.681 0.208 0.308
K 0.412 0.877 0.638
K 0.001 0.532 0.022
K 0.735 0.341 0.663
K 0.525 0.530 0.967
Ca 0.022 0.018 0.998
Pb 0.244 0.623 0.324
Se 0.898 0.845 0.668
Se 0.705 0.687 0.330
Se 0.226 0.367 0.695
Se 0.186 0.178 0.318
O 0.895 0.895 0.840
O 0.753 0.025 0.582
O 0.761 0.669 0.721
O 0.306 0.370 0.220
O 0.881 0.504 0.350
O 0.086 0.156 0.175
O 0.276 0.148 0.804
O 0.387 0.372 0.528
O 0.313 0.504 0.778
O 0.817 0.859 0.203
O 0.371 0.005 0.330
O 0.576 0.624 0.217
F 0.782 0.252 0.972
F 0.248 0.772 0.049
K has 5 to 9 O/F at 2.51–3.27 Å; Ca has 6 O/F at 2.22–2.38 Å; Pb has 4 O/F at 2.26–2.51 Å; Se has 3 O at 1.67–1.73 Å.
Volume 17.43 Å³/atom. Energy +14.9 meV/atom.
By those neighbours, the K polyhedra share corners, edges and faces with one another and form a three-dimensional network; no two Ca share an anion; no two Pb share an anion; no two Se share an anion. All the bonds between cations and anions together form a three-dimensional network.

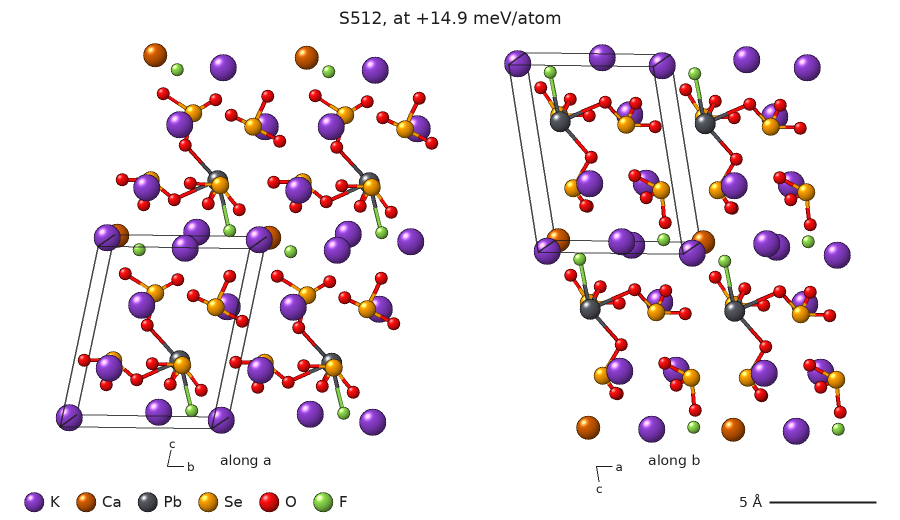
S512, at +14.9 meV/atom, seen along a (left) and along b (right), with its conventional cell outlined. The bonds of K and Ca are left out.

S688, with 52 atoms in the cell that was calculated:
P1; a 5.638, b 9.548, c 16.460, α 90.7, β 91.6, γ 91.2
K 0.583 0.262 0.259
K 0.066 0.768 0.086
K 0.098 0.254 0.425
K 0.582 0.767 0.242
K 0.075 0.777 0.413
K 0.601 0.255 0.580
K 0.568 0.773 0.585
K 0.087 0.262 0.763
K 0.085 0.763 0.744
K 0.596 0.255 0.924
K 0.102 0.258 0.081
K 0.575 0.770 0.910
Ca 0.085 0.996 0.918
Ca 0.585 0.998 0.416
Pb 0.581 0.495 0.746
Pb 0.076 0.497 0.251
Se 0.589 0.017 0.080
Se 0.074 0.563 0.917
Se 0.084 0.521 0.584
Se 0.584 0.029 0.755
Se 0.570 0.565 0.415
Se 0.090 0.019 0.581
Se 0.082 0.030 0.254
Se 0.579 0.518 0.083
O 0.385 0.994 0.827
O 0.081 0.207 0.252
O 0.375 0.506 0.611
O 0.552 0.692 0.074
O 0.068 0.741 0.917
O 0.608 0.191 0.094
O 0.800 0.517 0.881
O 0.777 0.988 0.004
O 0.252 0.529 0.840
O 0.319 0.993 0.034
O 0.847 0.997 0.801
O 0.945 0.489 0.673
O 0.409 0.479 0.163
O 0.056 0.695 0.575
O 0.345 0.000 0.301
O 0.585 0.206 0.752
O 0.104 0.193 0.596
O 0.568 0.744 0.416
O 0.827 0.995 0.531
O 0.710 0.532 0.328
O 0.287 0.994 0.507
O 0.284 0.522 0.392
O 0.861 0.504 0.120
O 0.884 0.994 0.326
F 0.092 0.730 0.243
F 0.599 0.229 0.421
F 0.097 0.227 0.923
F 0.592 0.728 0.741
K has 7 to 10 O/F at 2.61–3.32 Å (uncounted ones from 3.27); Ca has 6 O/F at 2.21–2.43 Å; Pb has 6 O/F at 2.23–2.76 Å; Se has 3 O at 1.68–1.71 Å.
Volume 17.03 Å³/atom. Energy +17.3 meV/atom.
By those neighbours, the K polyhedra share corners, edges and faces with one another and form a three-dimensional network; no two Ca share an anion; no two Pb share an anion; no two Se share an anion. All the bonds between cations and anions together form a three-dimensional network.

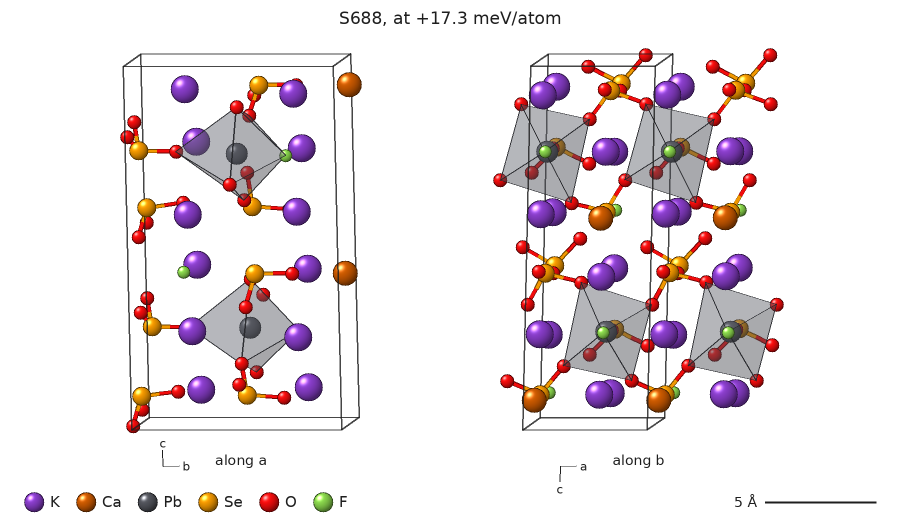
S688, at +17.3 meV/atom, seen along a (left) and along b (right), with its conventional cell outlined. Polyhedra are drawn round Pb, and the bonds of K and Ca are left out.

S711, with 52 atoms in the cell that was calculated:
P1; a 5.656, b 9.532, c 16.481, α 90.5, β 90.3, γ 91.6
K 0.634 0.869 0.660
K 0.137 0.350 0.504
K 0.130 0.372 0.173
K 0.619 0.878 0.993
K 0.119 0.873 0.835
K 0.626 0.359 0.333
K 0.128 0.870 0.152
K 0.641 0.363 0.009
K 0.634 0.367 0.678
K 0.109 0.882 0.491
K 0.614 0.880 0.338
K 0.124 0.370 0.831
Ca 0.128 0.137 0.998
Ca 0.627 0.133 0.501
Pb 0.629 0.637 0.173
Pb 0.138 0.634 0.663
Se 0.619 0.118 0.837
Se 0.647 0.566 0.503
Se 0.137 0.099 0.662
Se 0.120 0.611 0.333
Se 0.120 0.114 0.335
Se 0.145 0.570 0.000
Se 0.635 0.102 0.162
Se 0.625 0.616 0.834
O 0.140 0.922 0.666
O 0.147 0.437 0.343
O 0.814 0.149 0.913
O 0.517 0.599 0.593
O 0.934 0.609 0.522
O 0.355 0.139 0.883
O 0.256 0.641 0.242
O 0.931 0.124 0.590
O 0.829 0.625 0.309
O 0.391 0.140 0.614
O 0.645 0.387 0.502
O 0.628 0.944 0.824
O 0.633 0.924 0.166
O 0.645 0.442 0.845
O 0.333 0.141 0.407
O 0.950 0.601 0.074
O 0.409 0.618 0.041
O 0.870 0.133 0.389
O 0.816 0.653 0.758
O 0.428 0.130 0.090
O 0.354 0.631 0.790
O 0.890 0.140 0.113
O 0.152 0.391 0.000
O 0.124 0.940 0.320
F 0.612 0.402 0.177
F 0.605 0.901 0.496
F 0.112 0.400 0.673
F 0.110 0.905 0.993
K has 7 to 9 O/F at 2.60–3.26 Å (uncounted ones from 3.35); Ca has 6 O/F at 2.21–2.42 Å; Pb has 6 O/F at 2.24–2.74 Å; Se has 3 O at 1.68–1.71 Å.
Volume 17.08 Å³/atom. Energy +17.7 meV/atom.
By those neighbours, the K polyhedra share corners, edges and faces with one another and form a three-dimensional network; no two Ca share an anion; no two Pb share an anion; no two Se share an anion. All the bonds between cations and anions together form a three-dimensional network.

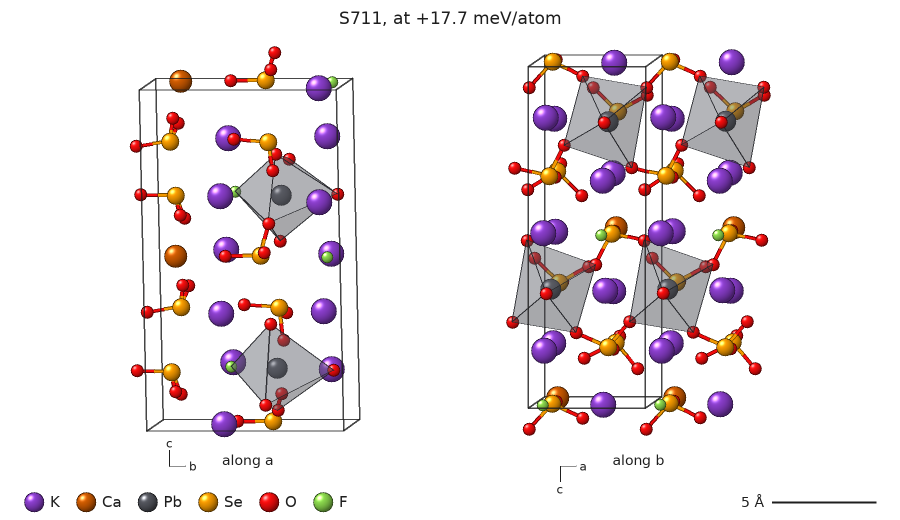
S711, at +17.7 meV/atom, seen along a (left) and along b (right), with its conventional cell outlined. Polyhedra are drawn round Pb, and the bonds of K and Ca are left out.

The lowest state's formation energy from the elements is -1.847 eV per atom. It lies at +2.0 meV/atom against the lowest mixture of the competing phases that were tried. At 0 K in this potential, K6CaPbSe4O12F2 is unstable against decomposition into CaF2, PbSeO3 and K2SeO3. In this potential, at 100, 200, 300, 450, 600, 750 and 900 K K6CaPbSe4O12F2 is within 5 meV/atom of CaF2, K2SeO3 and PbSeO3, which is taken as too close to call.
